# The statistical mechanics of Cs8Sr2Mn2HgPb3Br24

The nominal charges in Cs8Sr2Mn2HgPb3Br24 are Cs +1, Sr +2, Mn +2, Hg +2, Pb +2 and Br -1. This works out the orderings within each of its polymorphs, which polymorph is lowest at each temperature, and whether it would split into other compounds. These energies come from a learned interatomic potential, not from DFT, and are for static structures at zero pressure. Heights are in meV per atom above the lowest state that the search found. A structure is given by its space group, its conventional cell in Å and degrees, and one atom of each site, with its Wyckoff position and fractional coordinates. Wave vectors and meshes refer to the primitive cell that was calculated, which isn't always the one printed. An atom's neighbours are those within 1.2 times the distance of its nearest, with each distance scaled by the two atoms' covalent radii, and any within the sum of those radii.

## Exchanges

The energy in eV to exchange two atoms and relax, from the cheapest to the dearest exchange tried:
In S1, in a cell of 40 atoms: Mn with Sr, 0.03 to 0.16; Mn with Cs, 1.03 to 1.57; Mn with Hg, 0.01 to 0.15; Mn with Pb, 0.02 to 0.20; Sr with Cs, 0.58 to 1.22; Sr with Hg, 0.01 to 0.04; Sr with Pb, 0.01 to 0.04; Cs with Hg, 0.94 to 1.58; Cs with Pb, 0.78 to 1.30; Hg with Pb, 0.05 to 0.12.
In S145, in a cell of 40 atoms: Mn with Sr, -0.13 to -0.06; Mn with Cs, 0.56 to 1.30; Mn with Hg, -0.14 to -0.12; Mn with Pb, -0.12 to -0.04; Sr with Cs, 0.66 to 1.05; Sr with Hg, 0.14 to 0.16; Sr with Pb, 0.00 to 0.02; Cs with Hg, 0.95 to 1.82; Cs with Pb, 0.76 to 1.25; Hg with Pb, 0.02 to 0.21.
In S159, in a cell of 40 atoms: Mn with Sr, -0.10 to -0.06; Mn with Cs, 0.96 to 1.30; Mn with Hg, -0.13 to -0.11; Mn with Pb, -0.15 to -0.06; Sr with Cs, 0.71 to 1.01; Sr with Hg, 0.13 to 0.14; Sr with Pb, -0.01 to 0.02; Cs with Hg, 0.89 to 1.82; Cs with Pb, 0.75 to 1.09; Hg with Pb, 0.00 to 0.21.
In S168, in a cell of 40 atoms: Mn with Sr, -0.11 to -0.08; Mn with Cs, 0.64 to 1.31; Mn with Hg, -0.14 to -0.12; Mn with Pb, -0.16 to -0.07; Sr with Cs, 0.69 to 1.03; Sr with Hg, 0.12 to 0.13; Sr with Pb, -0.01 to 0.00; Cs with Hg, 0.88 to 1.58; Cs with Pb, 0.90 to 1.25; Hg with Pb, -0.02 to 0.19.
In S182, in a cell of 40 atoms: Mn with Sr, 0.19; Mn with Cs, 1.20 to 1.72; Mn with Hg, 0.15; Mn with Pb, 0.15 to 0.25; Sr with Cs, 0.75 to 1.20; Sr with Hg, 0.16; Sr with Pb, 0.06; Cs with Hg, 0.91 to 1.48; Cs with Pb, 0.98 to 1.37; Hg with Pb, 0.00 to 0.11.
In S205, in a cell of 40 atoms: Mn with Sr, -0.26 to 0.36; Mn with Cs, 0.72 to 1.65; Mn with Hg, 0.01 to 0.39; Mn with Pb, -0.28 to 0.36; Sr with Cs, 0.57 to 1.03; Sr with Hg, -0.29 to -0.28; Sr with Pb, -0.33 to 0.03; Cs with Hg, 0.71 to 1.28; Cs with Pb, 0.29 to 1.08; Hg with Pb, -0.32 to -0.25.
In S220, in a cell of 40 atoms: Mn with Sr, -0.26 to 0.36; Mn with Cs, 0.58 to 1.38; Mn with Hg, 0.01 to 0.36; Mn with Pb, -0.28 to 0.27; Sr with Cs, 0.49 to 0.98; Sr with Hg, -0.30 to -0.28; Sr with Pb, -0.33 to 0.02; Cs with Hg, 0.66 to 1.31; Cs with Pb, 0.30 to 0.87; Hg with Pb, -0.32 to -0.25.

## Framework F1

Framework F1 was taken from state S1. In its cell of 40 atoms, Mn, Sr, Hg and Pb share sites, which gives 1680 arrangements. With the shared sites taken as alike it has space group Pnma, and 16 symmetry operations map the cell on itself. Symmetry leaves 112 distinct ones, and all were relaxed.

The lowest ordering of F1:
P1; a 8.951, b 10.586, c 16.312, α 89.1, β 89.9, γ 65.0
Cs 0.666 0.917 0.666
Cs 0.334 0.072 0.331
Cs 0.922 0.419 0.821
Cs 0.088 0.587 0.176
Cs 0.163 0.931 0.668
Cs 0.842 0.076 0.335
Cs 0.415 0.418 0.821
Cs 0.578 0.588 0.173
Sr 0.041 0.171 0.064
Sr 0.803 0.648 0.445
Mn 0.207 0.338 0.558
Mn 0.279 0.662 0.456
Hg 0.699 0.319 0.549
Pb 0.955 0.840 0.937
Pb 0.459 0.840 0.933
Pb 0.547 0.161 0.064
Br 0.902 0.968 0.117
Br 0.100 0.047 0.888
Br 0.165 0.470 0.406
Br 0.902 0.518 0.610
Br 0.026 0.709 0.784
Br 0.969 0.312 0.223
Br 0.276 0.212 0.700
Br 0.727 0.796 0.286
Br 0.973 0.831 0.502
Br 0.050 0.187 0.498
Br 0.212 0.343 0.998
Br 0.794 0.660 0.999
Br 0.384 0.966 0.113
Br 0.612 0.039 0.879
Br 0.624 0.455 0.412
Br 0.341 0.522 0.598
Br 0.524 0.701 0.781
Br 0.480 0.295 0.216
Br 0.764 0.221 0.693
Br 0.246 0.768 0.310
Br 0.450 0.808 0.505
Br 0.519 0.164 0.500
Br 0.700 0.342 0.996
Br 0.298 0.664 0.998
Cs has 9 Br at 3.54–4.11 Å; Sr has 6 Br at 2.93–3.14 Å; Mn has 6 Br at 2.58–3.03 Å; Hg has 4 Br at 2.51–2.98 Å; Pb has 6 Br at 2.80–3.26 Å.
Volume 35.02 Å³/atom. Energy 0.0 meV/atom.

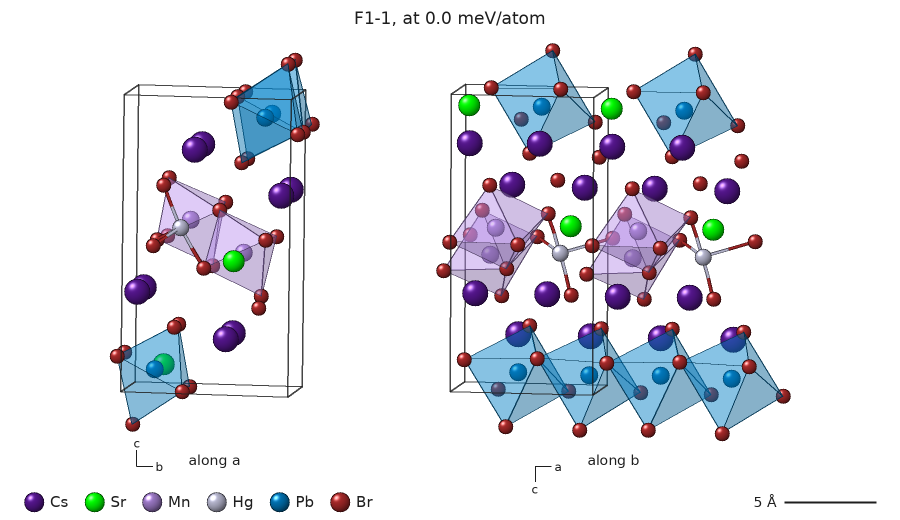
F1-1, at 0.0 meV/atom, seen along a (left) and along b (right), with its conventional cell outlined. Polyhedra are drawn round Mn and Pb, and the bonds of Cs and Sr are left out.

The special quasirandom structure of F1, relaxed:
P1; a 8.883, b 10.569, c 16.374, α 89.3, β 89.8, γ 65.3
Cs 0.583 0.080 0.332
Cs 0.414 0.920 0.670
Cs 0.339 0.577 0.175
Cs 0.659 0.420 0.822
Cs 0.079 0.090 0.336
Cs 0.919 0.917 0.669
Cs 0.830 0.585 0.173
Cs 0.175 0.416 0.824
Sr 0.803 0.155 0.060
Sr 0.709 0.830 0.934
Mn 0.214 0.827 0.941
Mn 0.457 0.337 0.554
Hg 0.543 0.665 0.446
Pb 0.959 0.346 0.562
Pb 0.047 0.664 0.437
Pb 0.288 0.166 0.058
Br 0.889 0.017 0.894
Br 0.155 0.950 0.096
Br 0.578 0.539 0.592
Br 0.402 0.459 0.402
Br 0.728 0.295 0.217
Br 0.267 0.716 0.799
Br 0.476 0.785 0.303
Br 0.523 0.216 0.696
Br 0.772 0.178 0.503
Br 0.204 0.844 0.501
Br 0.522 0.666 0.998
Br 0.463 0.330 0.993
Br 0.344 0.015 0.891
Br 0.643 0.959 0.106
Br 0.150 0.520 0.608
Br 0.877 0.476 0.388
Br 0.224 0.297 0.214
Br 0.780 0.691 0.775
Br 0.977 0.806 0.281
Br 0.023 0.204 0.715
Br 0.300 0.178 0.502
Br 0.706 0.828 0.504
Br 0.061 0.670 0.999
Br 0.951 0.349 0.996
Cs has 9 Br at 3.53–4.16 Å; Sr has 6 Br at 2.92–3.09 Å; Mn has 6 Br at 2.57–2.85 Å; Hg has 6 Br at 2.59–3.02 Å; Pb has 6 Br at 2.84–3.18 Å.
Volume 34.91 Å³/atom. Energy +2.3 meV/atom.

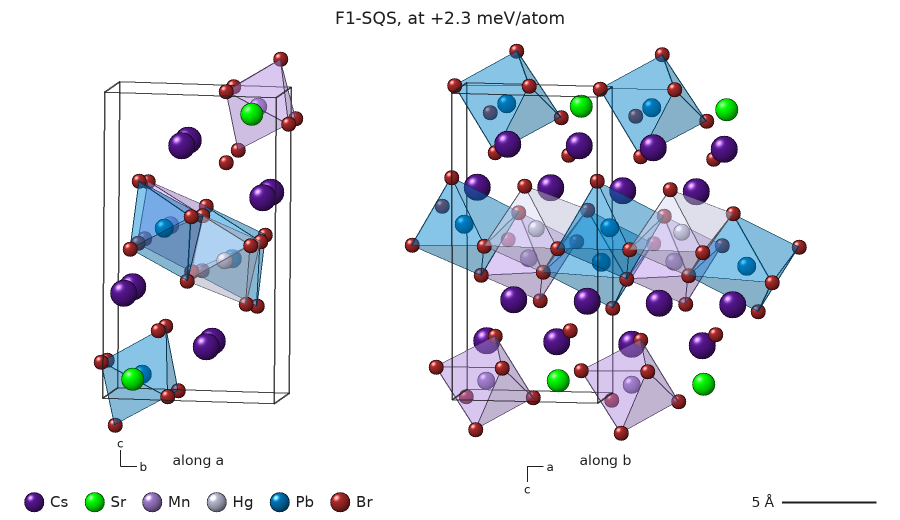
F1-SQS, at +2.3 meV/atom, seen along a (left) and along b (right), with its conventional cell outlined. Polyhedra are drawn round Mn, Hg and Pb, and the bonds of Cs and Sr are left out.

## Framework F2

Framework F2 was taken from state S182. In its cell of 40 atoms, Mn, Sr, Hg and Pb share sites, which gives 1680 arrangements. With the shared sites taken as alike it has space group C2/c, and 16 symmetry operations map the cell on itself. Symmetry leaves 112 distinct ones, and all were relaxed.

The lowest ordering of F2:
P-1; a 7.959, b 13.912, c 13.913, α 69.9, β 89.9, γ 89.9
Cs 2i 0.996 0.862 0.362
Cs 2i 0.999 0.640 0.136
Cs 2i 0.499 0.616 0.615
Cs 2i 0.499 0.110 0.108
Sr 1e 0.500 0.500 0.000
Sr 1f 0.500 0.000 0.500
Mn 2i 0.499 0.753 0.247
Hg 1a 0.000 0.000 0.000
Pb 2i 0.000 0.753 0.753
Pb 1g 0.000 0.500 0.500
Br 2i 0.739 0.130 0.867
Br 2i 0.001 0.887 0.891
Br 2i 0.740 0.868 0.133
Br 2i 0.832 0.917 0.587
Br 2i 0.000 0.632 0.625
Br 2i 0.671 0.668 0.837
Br 2i 0.498 0.632 0.133
Br 2i 0.261 0.630 0.368
Br 2i 0.168 0.585 0.914
Br 2i 0.734 0.628 0.369
Br 2i 0.671 0.161 0.330
Br 2i 0.500 0.138 0.626
Cs has 10 Br at 3.65–4.11 Å; Sr has 6 Br at 2.97–3.02 Å; Mn has 6 Br at 2.65–2.72 Å; Hg has 6 Br at 2.53–2.96 Å; Pb has 6 Br at 2.85–3.09 Å.
Volume 36.17 Å³/atom. Energy +5.8 meV/atom.

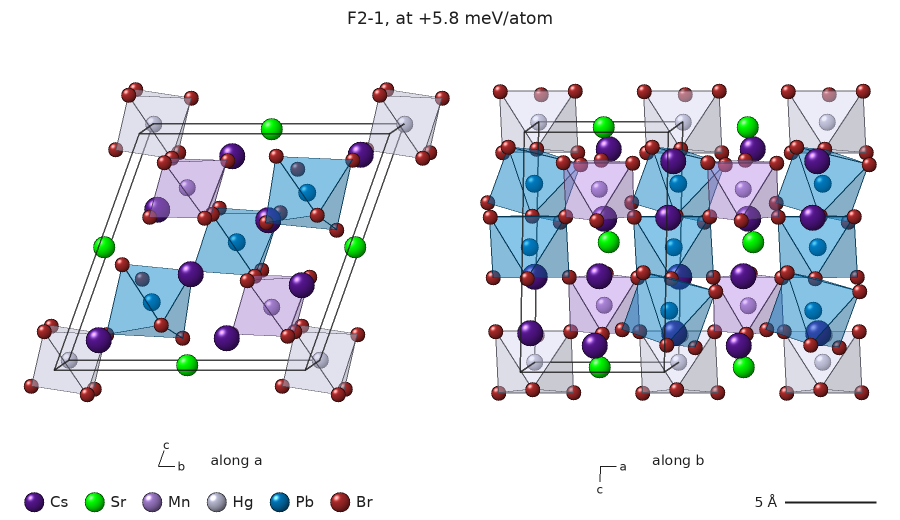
F2-1, at +5.8 meV/atom, seen along a (left) and along b (right), with its conventional cell outlined. Polyhedra are drawn round Mn, Hg and Pb, and the bonds of Cs and Sr are left out.

The special quasirandom structure of F2, relaxed:
P1; a 7.691, b 14.120, c 14.198, α 110.5, β 90.3, γ 90.4
Cs 0.015 0.140 0.391
Cs 0.989 0.385 0.100
Cs 0.490 0.364 0.643
Cs 0.505 0.581 0.336
Cs 0.991 0.604 0.875
Cs 0.008 0.910 0.664
Cs 0.512 0.862 0.109
Cs 0.488 0.147 0.870
Sr 0.987 0.493 0.499
Sr 0.013 0.750 0.250
Mn 0.497 0.495 0.993
Mn 0.996 0.256 0.754
Hg 0.495 0.240 0.253
Pb 0.491 0.743 0.750
Pb 0.515 0.995 0.499
Pb 0.996 0.014 0.008
Br 0.306 0.913 0.901
Br 0.992 0.145 0.876
Br 0.193 0.185 0.166
Br 0.223 0.131 0.628
Br 0.984 0.372 0.636
Br 0.247 0.371 0.864
Br 0.661 0.103 0.089
Br 0.493 0.379 0.101
Br 0.783 0.341 0.321
Br 0.750 0.382 0.876
Br 0.493 0.606 0.871
Br 0.727 0.629 0.115
Br 0.307 0.381 0.414
Br 0.008 0.598 0.351
Br 0.149 0.667 0.662
Br 0.239 0.609 0.093
Br 0.015 0.906 0.153
Br 0.363 0.823 0.339
Br 0.646 0.581 0.579
Br 0.512 0.889 0.644
Br 0.808 0.841 0.871
Br 0.852 0.908 0.425
Br 0.516 0.108 0.359
Br 0.737 0.148 0.649
Cs has 9 or 10 Br at 3.55–4.22 Å; Sr has 6 Br at 2.96–3.10 Å; Mn has 6 Br at 2.60–2.79 Å; Hg has 5 Br at 2.61–2.86 Å; Pb has 6 Br at 2.90–3.12 Å.
Volume 36.11 Å³/atom. Energy +9.0 meV/atom.

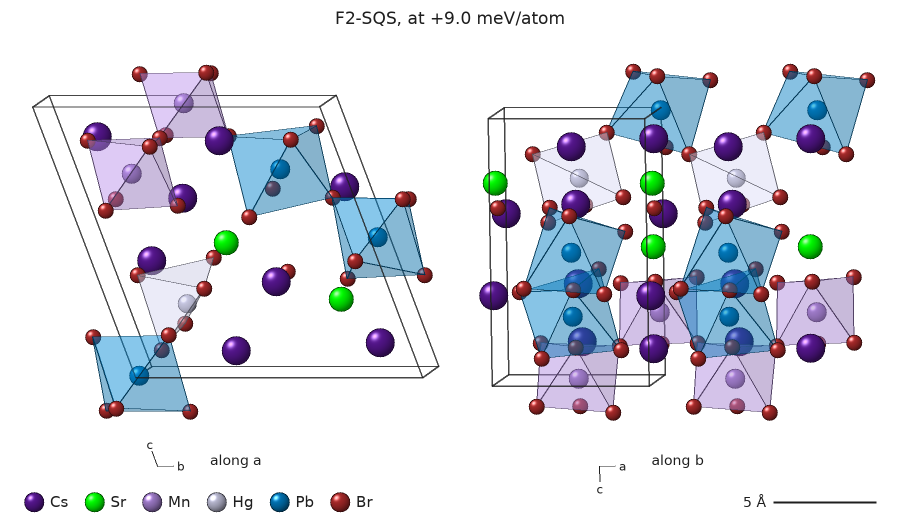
F2-SQS, at +9.0 meV/atom, seen along a (left) and along b (right), with its conventional cell outlined. Polyhedra are drawn round Mn, Hg and Pb, and the bonds of Cs and Sr are left out.

## Framework F3

Framework F3 was taken from state S220. In its cell of 40 atoms, Mn, Sr, Hg and Pb share sites, which gives 1680 arrangements. With the shared sites taken as alike it has space group Cm, and 2 symmetry operations map the cell on itself. Symmetry leaves 868 distinct ones, and all were relaxed.

The lowest ordering of F3:
P1; a 8.952, b 10.583, c 16.923, α 84.5, β 74.7, γ 65.0
Cs 0.752 0.565 0.166
Cs 0.750 0.421 0.831
Cs 0.916 0.080 0.325
Cs 0.585 0.908 0.676
Cs 0.261 0.568 0.164
Cs 0.251 0.410 0.831
Cs 0.429 0.078 0.321
Cs 0.077 0.912 0.678
Sr 0.278 0.140 0.053
Sr 0.325 0.662 0.435
Mn 0.739 0.830 0.940
Mn 0.759 0.155 0.042
Hg 0.225 0.812 0.949
Pb 0.830 0.653 0.434
Pb 0.680 0.331 0.561
Pb 0.174 0.331 0.564
Br 0.463 0.833 0.501
Br 0.054 0.151 0.498
Br 0.476 0.324 0.996
Br 0.022 0.656 0.998
Br 0.794 0.532 0.618
Br 0.693 0.459 0.381
Br 0.893 0.014 0.900
Br 0.621 0.962 0.092
Br 0.840 0.788 0.282
Br 0.669 0.200 0.714
Br 0.122 0.288 0.211
Br 0.363 0.713 0.805
Br 0.950 0.834 0.501
Br 0.542 0.154 0.500
Br 0.955 0.300 0.992
Br 0.552 0.680 0.000
Br 0.305 0.537 0.610
Br 0.212 0.457 0.384
Br 0.460 0.010 0.888
Br 0.083 0.947 0.086
Br 0.332 0.803 0.276
Br 0.169 0.193 0.716
Br 0.653 0.261 0.188
Br 0.880 0.704 0.798
Cs has 9 Br at 3.53–4.10 Å; Sr has 6 Br at 2.93–3.13 Å; Mn has 6 Br at 2.58–3.04 Å; Hg has 4 Br at 2.51–2.98 Å; Pb has 6 Br at 2.80–3.25 Å.
Volume 35.05 Å³/atom. Energy +0.1 meV/atom.

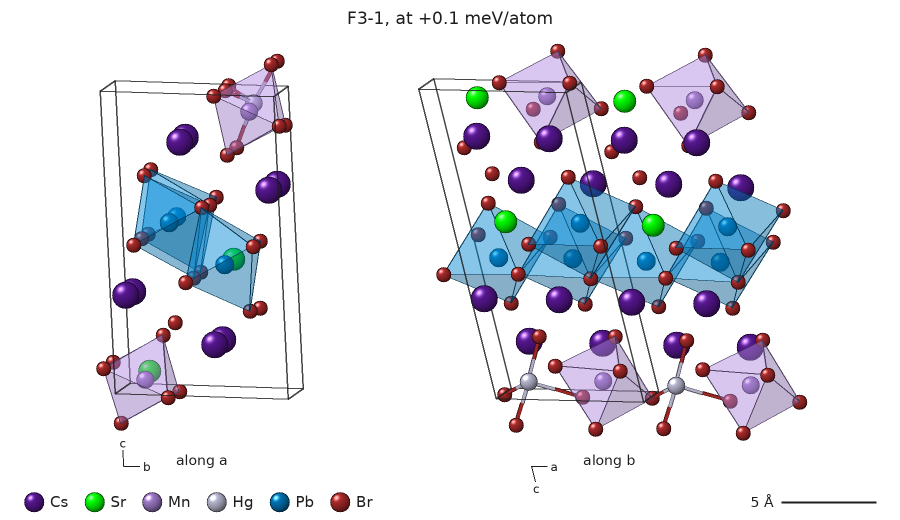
F3-1, at +0.1 meV/atom, seen along a (left) and along b (right), with its conventional cell outlined. Polyhedra are drawn round Mn and Pb, and the bonds of Cs and Sr are left out.

The special quasirandom structure of F3, relaxed:
P1; a 8.857, b 10.585, c 16.978, α 84.1, β 74.9, γ 65.3
Cs 0.078 0.430 0.174
Cs 0.412 0.593 0.823
Cs 0.755 0.922 0.329
Cs 0.748 0.091 0.670
Cs 0.567 0.434 0.173
Cs 0.917 0.599 0.826
Cs 0.244 0.931 0.326
Cs 0.245 0.084 0.668
Sr 0.672 0.848 0.060
Sr 0.727 0.355 0.436
Mn 0.176 0.843 0.056
Mn 0.264 0.674 0.550
Hg 0.237 0.337 0.448
Pb 0.314 0.176 0.936
Pb 0.760 0.674 0.559
Pb 0.822 0.180 0.936
Br 0.036 0.183 0.504
Br 0.445 0.834 0.498
Br 0.514 0.684 0.997
Br 0.946 0.364 0.000
Br 0.551 0.491 0.603
Br 0.926 0.539 0.389
Br 0.190 0.965 0.899
Br 0.285 0.029 0.105
Br 0.877 0.211 0.279
Br 0.613 0.811 0.715
Br 0.662 0.708 0.218
Br 0.832 0.316 0.780
Br 0.541 0.166 0.501
Br 0.972 0.840 0.501
Br 0.055 0.682 0.999
Br 0.450 0.347 0.002
Br 0.118 0.475 0.591
Br 0.387 0.553 0.401
Br 0.698 0.975 0.888
Br 0.831 0.031 0.104
Br 0.366 0.227 0.303
Br 0.128 0.789 0.694
Br 0.164 0.727 0.197
Br 0.325 0.308 0.781
Cs has 9 Br at 3.54–4.04 Å; Sr has 6 Br at 2.91–3.08 Å; Mn has 6 Br at 2.58–2.84 Å; Hg has 6 Br at 2.60–3.04 Å; Pb has 6 Br at 2.85–3.15 Å.
Volume 34.92 Å³/atom. Energy +3.8 meV/atom.

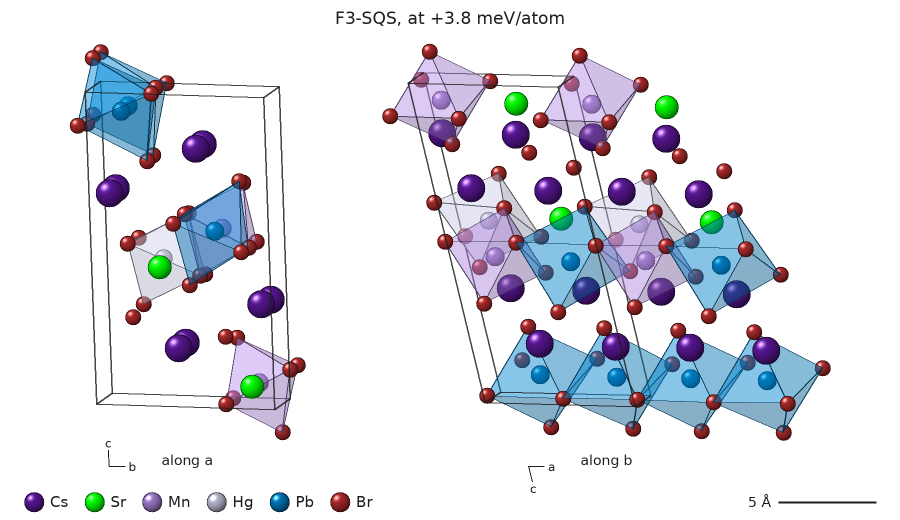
F3-SQS, at +3.8 meV/atom, seen along a (left) and along b (right), with its conventional cell outlined. Polyhedra are drawn round Mn, Hg and Pb, and the bonds of Cs and Sr are left out.

## Competing phases

333 phases of these elements were relaxed in the same potential. They are known or predicted structures, some with an element swapped. The lowest mixture of them with the composition Cs8Sr2Mn2HgPb3Br24, by shares of the atoms, with formation energies in eV per atom:
0.2500 of CsMnBr3 (P63/mmc), -1.6716
0.3750 of CsPbBr3 (Pnma), -1.4099
0.1750 of Cs2HgBr4 (P21/m), -1.4549
0.2000 of CsSr2Br5 (P21/c), -2.3889
The mixture's formation energy is -1.6790 and that of the lowest state of Cs8Sr2Mn2HgPb3Br24 is -1.6601 eV per atom, so the crystal lies 18.9 meV/atom above the mixture at 0 K, without zero-point energy. At 0 K in this potential, Cs8Sr2Mn2HgPb3Br24 is unstable against decomposition into CsMnBr3, CsPbBr3, Cs2HgBr4 and CsSr2Br5. A competing phase that the list lacks would raise that height.

Other phases, with the space group that each started in, its formation energy in eV per atom and its height in meV per atom above that mixture's plane, which isn't unique, as the mixture has fewer phases than elements:
CsBr3 (Pnma) -1.074, 0
CsPb2Br5 (I4/mcm) -1.241, 0
Cs3HgBr5 (Pnma) -1.592, +3
Cs3HgBr5 (I4/mcm) -1.592, +4
Cs2HgBr4 (Pnma) -1.451, +4
Cs2HgBr4 (Pna21) -1.451, +4
CsMnBr3 (R-3m) -1.666, +6
Cs2PbBr6 (Fm-3m) -1.253, +7
Cs7Hg3Br13 (I4/mcm) -1.502, +7
CsBr4 (P21/c) -0.863, +8
Cs4PbBr6 (R-3c) -1.769, +9
CsHgBr3 (C2/c) -1.192, +10
CsHgBr3 (P3221) -1.191, +12
Cs2MnBr4 (I4/mmm) -1.778, +12
CsPbBr3 (Pnma) -1.398, +12
CsHg2Br5 (P21/m) -0.968, +14
CsSrBr3 (Cmcm) -2.314, +14
Cs3Mn2Br7 (I4/mmm) -1.727, +14
CsSrBr3 (Pnma) -2.312, +16
Cs7Mn3Br13 (I4/mcm) -1.799, +16
Cs3MnBr5 (I4/mcm) -1.838, +18
Cs4SrBr6 (R-3c) -2.178, +18
Cs2MnBr6 (Fm-3m) -1.388, +18
CsPbBr3 (Amm2) -1.391, +18
Cs2MnBr4 (Pnma) -1.767, +23
Cs4MnBr6 (R-3c) -1.874, +24
CsSr2Br5 (Immm) -2.363, +26
Cs2MnBr4 (P21/m) -1.763, +27
Cs2SrBr4 (Pbam) -2.232, +27
CsBr (Pm-3m) -2.058, +28
CsMnBr3 (Pnma) -1.642, +30
CsHg5Br11 (C2/m) -0.756, +31
Cs2Hg3Br8 (Cm) -1.035, +32
SrBr2 (P4/n) -2.458, +32
Cs4Hg3Br10 (I4/mmm) -1.273, +33
Cs4Pb3Br10 (I4/mmm) -1.455, +34
SrBr2 (Pbca) -2.455, +35
Cs3Pb2Br7 (I4/mmm) -1.488, +35
CsPbBr3 (Pm-3m) -1.373, +37
SrBr2 (Pnma) -2.452, +38
Cs2MnBr5 (I4mm) -1.534, +40
PbBr2 (Pnma) -0.918, +41
Cs2PbBr4 (I4/mmm) -1.561, +42
Cs6PbBr8 (R-3) -1.818, +42
Cs3Pb2Br9 (P-3m1) -1.271, +43
Cs3Mn2Br9 (P63/mmc) -1.457, +44
Cs3Sr2Br7 (I4/mmm) -2.244, +44
Cs4Sr3Br10 (I4/mmm) -2.255, +44
Cs6SrBr8 (R-3) -2.122, +44
CsHgBr3 (Pm-3m) -1.158, +45
CsBr (Fm-3m) -2.040, +45
PbBr2 (C2/c) -0.914, +46
CsSrBr3 (R3m) -2.282, +46
PbBr2 (P63/m) -0.913, +46
CsBr2 (P-1) -1.363, +48
HgBr2 (Cmc21) -0.566, +48
Cs2SrBr4 (I4/mmm) -2.209, +50
Sr2MnBr6 (P21/c) -2.075, +50
CsHg3Br7 (C2/m) -0.831, +50
Cs2Sr3Br8 (C2/m) -2.310, +55
CsPb3Br7 (C2/m) -1.108, +56
HgBr2 (Pnma) -0.558, +56
CsMn4Br9 (I41/a) -1.436, +58
Cs2Pb3Br8 (C2/m) -1.246, +60
Br2 (Cmce) 0.000, +62
Cs3MnBr7 (P4/mbm) -1.467, +63
Cs3Pb4Br12 (Im-3) -1.199, +68
MnBr2 (R-3m) -1.317, +79
MnBr2 (P-3m1) -1.317, +79
MnBr2 (Fd-3m) -1.317, +79
PbBr2 (R-3m) -0.881, +79
Sr2PbBr6 (C2/m) -1.901, +79
SrPb2Br6 (C2/m) -1.390, +80
SrPb3Br8 (R-3m) -1.262, +80
Cs3Mn2Br8 (R-3m) -1.527, +84
SrPbBr4 (C2/m) -1.638, +86
Mn5HgBr12 (C2/m) -1.176, +89
HgBr2 (P3) -0.525, +89
SrPb5Br12 (C2/m) -1.125, +90
HgBr2 (R-3m) -0.524, +90
Sr5PbBr12 (C2/m) -2.145, +90
Sr3Pb5Br16 (Cm) -1.439, +94
Cs3HgBr6 (Cmc21) -1.346, +96
CsPb2Br5 (P1) -1.144, +97
PbBr3 (C2/m) -0.636, +99
HgBr3 (C2) -0.375, +101
SrMn5Br12 (C2/m) -1.477, +101
Cs2MnBr4 (Cm) -1.687, +103
CsMn4Br11 (Pmma) -1.208, +107
Sr3PbBr8 (C222) -1.999, +108
SrBr3 (P21/m) -1.767, +116
Br2 (Fddd) 0.056, +117
CsMn2Br6 (P-31m) -1.273, +128
PbBr4 (P-1) -0.467, +133
Cs3Hg2Br6 (I4/mmm) -1.311, +156
MnBr3 (P-1) -0.898, +165
MnBr3 (R-3) -0.898, +165
MnBr3 (Fddd) -0.895, +167
CsHg2Br4 (P1) -0.946, +168
MnBr3 (P63/mcm) -0.856, +206
HgPb4Br8 (C2/m) -0.777, +240
MnBr4 (Pbca) -0.619, +243
CsHgBr2 (Cm) -1.239, +249
MnBr5 (P-1) -0.447, +281
Br2 (Immm) 0.234, +296
HgBr (I4/mmm) -0.497, +393
Cs6Br5 (C2/m) -1.829, +440
Hg3Br2 (Fdd2) -0.317, +739
Br2 (Pm-3m) 0.758, +819
Hg2Br (C2/m) -0.263, +903
Hg5Br2 (C2/c) -0.211, +1034
Hg3Br (Imma) -0.151, +1154
Hg13Br3 (Amm2) -0.094, +1314
Hg5Br (C2/m) -0.101, +1341
Cs2HgBr (Cmcm) -1.100, +1400
Hg6Br (P4/nbm) -0.064, +1418
Hg13Br2 (R-3m) -0.045, +1453
Cs2Br (Cmcm) -1.297, +1463
Hg7Br (I4/mmm) -0.039, +1473
Hg8Br (I4/mmm) -0.044, +1490
Hg (P-1) 0.000, +1719
Hg (I4/mmm) 0.004, +1723
Hg (P6/mmm) 0.006, +1725
Hg (R-3m) 0.011, +1730
Cs2Hg27 (Im-3) -0.098, +1786
Hg15Pb (P-6m2) 0.012, +1796
CsHg11 (Pm-3m) -0.118, +1800
CsHg13 (Fm-3c) -0.081, +1808
Hg11Pb (P6/mmm) 0.015, +1820
Cs2Hg17 (R-3m) -0.128, +1842
Hg8Pb (I4/mmm) 0.009, +1843
CsHg8 (I4/mmm) -0.141, +1844
Hg17Pb2 (R-3m) 0.029, +1856
Hg7Pb (Fm-3m) 0.011, +1859
Cs3Hg20 (Pm-3n) -0.167, +1863
CsHg6 (Pnma) -0.170, +1890
MnHg13 (C2/m) 0.008, +1894
Hg5Pb (Pmmn) 0.005, +1897
CsHg8 (I4/mmm) -0.086, +1899
Cs2Hg16Pb (R3m) -0.120, +1904
Hg13Pb3 (Amm2) 0.008, +1921
Hg4Pb (Immm) 0.005, +1931
SrHg15 (Cm) -0.132, +1939
Hg6Pb (P4/mmm) 0.072, +1939
CsHg7 (P-6m2) -0.078, +1940
CsHg5 (P6/mmm) -0.177, +1940
CsHg5 (P6/mmm) -0.174, +1943
Hg7Pb2 (P-31m) 0.011, +1960
Cs2Hg13 (R-3m) -0.072, +1966
Cs7Hg31 (P-6m2) -0.185, +1974
CsHg4 (I4/mmm) -0.216, +1981
Hg3Pb (R-3m) 0.005, +1983
SrHg11 (Pm-3m) -0.203, +1985
Cs5Hg19 (I4/m) -0.225, +1991
SrHg11 (Cmmm) -0.185, +2002
Hg3Pb (P63/mmc) 0.025, +2002
Hg8Pb3 (P-1) 0.006, +2007
Cs3Hg11 (Immm) -0.217, +2014
Cs3Hg13 (Amm2) -0.146, +2021
Cs2Hg7 (P-3m1) -0.224, +2026
SrHg11 (I41/amd) -0.160, +2027
Hg5Pb2 (R-3m) 0.021, +2036
Hg7Pb3 (P-1) 0.017, +2046
Hg2Pb (Cm) 0.013, +2077
SrHg8 (Pnma) -0.256, +2088
Sr2Hg17 (R-3m) -0.216, +2096
SrHg8 (I4/mmm) -0.242, +2102
CsHg3 (P63/mmc) -0.210, +2107
Hg5Pb3 (P4/mmm) 0.004, +2112
Hg3Pb2 (R-3m) 0.002, +2135
Cs3Hg8 (Immm) -0.228, +2143
SrHg7 (I4/mmm) -0.266, +2156
Hg7Pb5 (Pmm2) 0.009, +2160
CsHg3 (I4/mmm) -0.154, +2162
Cs2Hg5 (C2/m) -0.235, +2166
CsHg3 (Pm-3m) -0.141, +2176
Hg6Pb5 (P-1) 0.004, +2194
SrHg6 (Pnma) -0.324, +2198
Hg5Pb4 (I4/mmm) 0.019, +2199
HgPb (P-3m1) 0.012, +2249
CsHg2 (Imma) -0.265, +2251
Sr2Hg13 (R-3m) -0.206, +2263
MnHg4 (Im-3m) 0.084, +2271
CsHg2 (P6/mmm) -0.243, +2273
SrHg5 (C2/m) -0.364, +2293
Hg5Pb6 (P-1) 0.010, +2294
Hg4Pb5 (I4/mmm) 0.013, +2307
Hg3Pb4 (Cm) 0.010, +2321
Cs3Hg6Pb (R-3m) -0.215, +2325
Mn2Hg5 (P4/mbm) -0.029, +2360
SrHg5 (Pnma) -0.294, +2363
Cs3Hg5 (Cmcm) -0.252, +2364
Sr7Hg31 (P-6m2) -0.389, +2366
Hg3Pb5 (P4/mmm) 0.008, +2375
Sr3Hg13 (Amm2) -0.367, +2407
HgPb2 (Immm) 0.006, +2415
SrHg4 (P21/c) -0.422, +2422
SrHg5Pb2 (I4/mmm) -0.254, +2427
Cs2Hg3 (C2/m) -0.245, +2430
Cs2Hg3Pb (Cm) -0.252, +2437
Cs2Hg3 (Cmce) -0.231, +2444
Hg2Pb5 (I4/mmm) 0.002, +2461
SrHg4Pb (P6/mmm) -0.359, +2470
Sr14Hg51 (P-6) -0.460, +2471
Hg3Pb8 (C2/m) 0.005, +2478
Sr3Hg11 (Immm) -0.440, +2485
HgPb3 (P4/mmm) 0.002, +2498
HgPb3 (Pm-3m) 0.010, +2506
Cs3Hg4 (Immm) -0.233, +2511
Hg2Pb7 (P-31m) 0.009, +2534
CsHg2Pb4 (Cmmm) -0.118, +2534
Cs4Br (Pm-3m) -0.748, +2552
HgPb4 (R-3m) 0.005, +2553
Hg3Pb13 (Amm2) 0.015, +2576
HgPb5 (Cmmm) 0.006, +2588
Hg2Pb13 (P-1) 0.003, +2620
HgPb6 (R-3) 0.022, +2630
SrHg3 (P63/mmc) -0.493, +2632
SrHg3 (Cmcm) -0.493, +2632
HgPb7 (Fm-3m) 0.007, +2632
CsSrHg4 (P6/mmm) -0.420, +2635
SrHg3 (Pmmn) -0.485, +2641
HgPb8 (I4/mmm) 0.002, +2642
SrHg3 (P4/mbm) -0.445, +2681
CsHg (P-1) -0.223, +2691
CsHg (Cmcm) -0.223, +2691
HgPb15 (Cmmm) 0.003, +2693
CsHg (Cmcm) -0.194, +2720
CsHg (Pm-3m) -0.188, +2726
Pb (Fm-3m) 0.000, +2755
Sr3Hg8 (C2/m) -0.496, +2757
Pb (P63/mmc) 0.005, +2760
Pb (P63/mmc) 0.009, +2764
Sr2Hg5 (C2/m) -0.520, +2806
CsPb12 (I4/mmm) -0.034, +2826
Cs2Pb17 (R-3m) -0.057, +2840
Cs3HgPb4 (Pmmn) -0.265, +2868
MnHg (Pm-3m) -0.019, +2872
CsPb4 (I4/mmm) -0.149, +2877
Cs5Pb24 (I-43m) -0.105, +2884
Cs5Hg4 (C2/m) -0.162, +2885
Cs2HgPb (Cmcm) -0.285, +2888
Cs6Hg5 (C2/m) -0.134, +2889
Cs3Pb11 (Immm) -0.148, +2898
SrHg2Pb (Fm-3m) -0.468, +2917
CsPb3 (P63/mmc) -0.171, +2923
CsPb3 (P-1) -0.167, +2927
Cs4Hg3 (R-3m) -0.153, +2932
SrHg2Pb2 (C2/m) -0.324, +2935
CsPb4 (Fm-3) -0.091, +2935
Cs4Pb9 (P21/c) -0.235, +2937
CsPb2 (P63/mmc) -0.234, +2973
SrHg2 (Imma) -0.596, +2999
SrHg2 (P6/mmm) -0.592, +3002
Cs2Pb3 (C2/c) -0.268, +3029
SrHg2 (I4/mmm) -0.533, +3062
CsPb (I41/acd) -0.343, +3089
SrPb8 (I4/mmm) -0.132, +3133
SrPb7 (Fm-3m) -0.189, +3140
Cs10SrPb12 (I-43m) -0.357, +3186
Cs2Hg (C2/m) -0.118, +3195
SrPb5 (P6/mmm) -0.233, +3287
Sr3Hg5 (Fdd2) -0.530, +3299
MnPb2 (I4/mcm) 0.119, +3310
SrHgPb (P63mc) -0.583, +3358
SrPb4 (Cmcm) -0.306, +3368
SrHgPb (C2/m) -0.554, +3386
Sr2Hg3 (Cmcm) -0.574, +3396
SrHgPb (P63/mmc) -0.533, +3408
SrPb3 (P4mm) -0.415, +3488
SrPb3 (Pm-3m) -0.413, +3490
SrPb3 (R-3m) -0.407, +3496
Cs6Hg (P-31m) -0.040, +3728
Cs15Pb4 (I-43d) -0.073, +3751
Cs13Hg2 (P-1) -0.037, +3753
SrPb2 (Pnma) -0.476, +3810
SrPb2 (P-3m1) -0.443, +3842
Cs8Hg (I4/mmm) 0.008, +3852
Sr3Pb5 (Cmcm) -0.550, +3927
SrHg (Pm-3m) -0.603, +3930
Cs12Hg (Im-3) 0.020, +3945
SrHg (Pnma) -0.573, +3960
Cs15Hg (P-6m2) 0.023, +3983
Sr2Pb3 (P4/mbm) -0.564, +4028
Mn (I-43m) 0.000, +4064
Mn (P4132) 0.033, +4096
Sr2HgPb (Fm-3m) -0.693, +4099
Mn (Fm-3m) 0.045, +4108
Cs (Im-3m) 0.000, +4109
Cs (P63/mmc) 0.001, +4111
Cs (Pbcm) 0.001, +4111
Sr3Pb4 (Cmcm) -0.567, +4156
Sr6Hg5 (Immm) -0.528, +4261
SrPb (Cmcm) -0.670, +4381
SrPb (Pnma) -0.650, +4401
Sr4Hg3 (R-3m) -0.486, +4448
Sr3Hg2 (P4/mbm) -0.492, +4604
Sr5Pb4 (Pnma) -0.663, +4643
Sr5Hg3 (P4/mmm) -0.462, +4774
Sr5Hg3 (I4/mcm) -0.454, +4782
Sr5Hg3 (P63/mcm) -0.435, +4801
Sr3Pb2 (P4/mbm) -0.616, +4894
Sr5Pb3 (I4/mcm) -0.660, +4964
Sr5Pb3 (P63/mcm) -0.629, +4996
Sr2Hg (I4/mmm) -0.415, +5056
Sr2Hg (Pnma) -0.411, +5059
Sr2Pb (Pnma) -0.657, +5160
Sr2Pb (Fm-3m) -0.623, +5193
Sr7Hg3 (P63mc) -0.367, +5292
Sr5Hg2 (C2/c) -0.357, +5382
Sr5Pb2 (C2/c) -0.516, +5519
Sr3Hg (Pnma) -0.311, +5628
Sr5Hg (P4/mmm) -0.195, +6214
Sr (Fm-3m) 0.000, +7347
Sr (P63/mmc) 0.002, +7348
Sr (P63/mmc) 0.004, +7351
Sr (Im-3m) 0.014, +7361

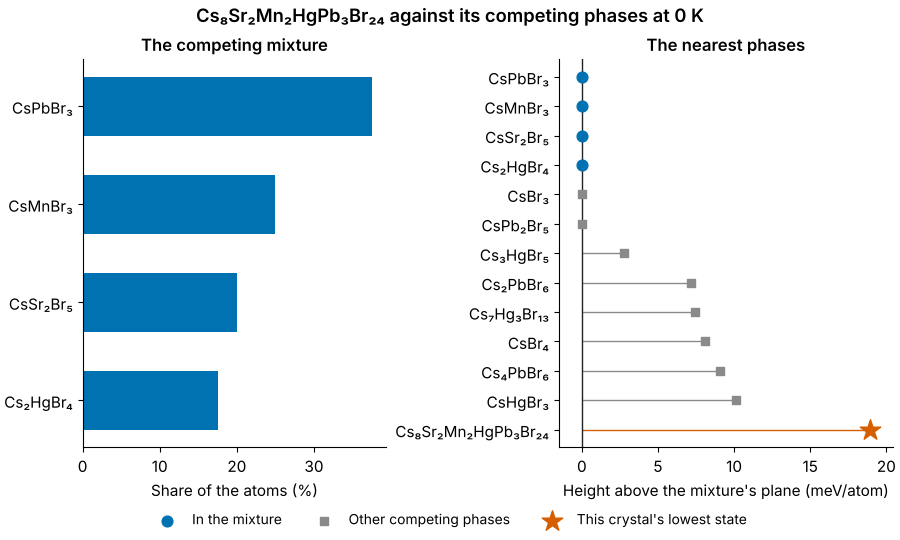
At 0 K the lowest state of Cs8Sr2Mn2HgPb3Br24 lies 18.9 meV/atom above the lowest mixture of the competing phases that were tried, which by shares of the atoms is 37% CsPbBr3, 25% CsMnBr3, 20% CsSr2Br5 and 18% Cs2HgBr4. On the right, the lowest form of each nearby phase is set against a plane through the mixture's energies. With fewer phases than elements that plane isn't unique, so the other phases' heights depend on its choice.

## The polymorphs against temperature

A polymorph is one ordered structure, or one framework with all its orderings, and states of nearly the same structure count as one. Its free energy is its static energy, with the free energy of its own orderings if it has any, plus harmonic vibrations, which for a framework are interpolated between those of up to three orderings. The symmetry copies of a framework's lowest ordering don't count as entropy in it. Polymorphs don't mix: at each temperature the crystal takes the one of lowest free energy. The harmonic estimate flatters floppy frameworks, above all when hot, and knows nothing of melting. Orderings are worked out for only a few frameworks at most, so any other polymorph has no entropy of mixing, and its free energy is an upper bound.

The polymorphs in order of free energy at 300 K, with the space group (at a tolerance of its own, so it can differ from the other tables') and the volume in Å³/atom of the lowest state, and the energy in meV per atom above the products: static, and then the free energy at 100, 300, 600 and 900 K:
F2, P-1, 36.17: +24.8; +21.5, +14.1, +10.2, +12.1 (orderings of one framework; soft modes, so its free energy is rough)
F3, P1, 35.02: +18.9; +18.1, +15.4, +20.3, +40.9 (orderings of one framework, which takes in F1)
S242, P1, 36.01: +28.7; +25.0, +18.2, +17.3, +32.3 (soft modes, so its free energy is rough)
S594, Cm, 36.62: +37.4; +32.2, +22.2, +16.6, +26.8 (soft modes, so its free energy is rough)
S369, Pm, 36.69: +32.9; +29.4, +22.6, +22.0, +37.2 (soft modes, so its free energy is rough)
S446, P1, 36.37: +34.1; +30.3, +23.3, +22.2, +36.9 (soft modes, so its free energy is rough)
S839, Cm, 36.83: +42.6; +36.0, +23.6, +14.2, +20.6 (soft modes, so its free energy is rough)
S754, Cm, 36.93: +41.1; +35.4, +24.5, +17.5, +26.3 (soft modes, so its free energy is rough)
S228, P1, 35.75: +28.1; +27.5, +26.4, +34.2, +57.8
S565, Pm, 36.23: +35.9; +32.7, +26.6, +26.0, +41.2 (its lowest state is S536; vibrations borrowed from the most alike state; soft modes, so its free energy is rough)
S381, P1, 36.98: +33.0; +30.8, +26.7, +29.9, +49.0 (soft modes, so its free energy is rough)
S379, P1, 36.54: +33.0; +30.9, +26.9, +30.5, +49.9 (soft modes, so its free energy is rough)
S524, Pm, 36.43: +35.7; +32.9, +27.2, +28.3, +45.2 (vibrations borrowed from the most alike state; soft modes, so its free energy is rough)
S610, P1, 36.39: +37.9; +34.3, +27.6, +27.1, +42.3 (soft modes, so its free energy is rough)
S589, Pm, 36.28: +37.3; +34.0, +27.8, +27.9, +43.8 (soft modes, so its free energy is rough)
S295, P1, 35.73: +30.7; +30.1, +29.0, +36.8, +60.5
S805, P1, 36.05: +41.9; +37.8, +30.0, +27.8, +41.4 (soft modes, so its free energy is rough)
S315, P1, 34.55: +31.7; +31.6, +31.4, +40.8, +65.9
S331, P1, 35.77: +32.1; +31.9, +31.7, +40.9, +65.9 (vibrations borrowed from the most alike state)
S1081, Cm, 36.20: +47.4; +42.9, +34.3, +30.9, +43.4 (soft modes, so its free energy is rough)
S513, P1, 35.53: +35.6; +35.4, +35.3, +44.6, +69.7 (vibrations borrowed from the most alike state)

Would Cs8Sr2Mn2HgPb3Br24 split into other compounds? At each temperature in K, its lowest polymorph, that polymorph's free energy in meV per atom above the products', so that it splits where this is positive, and the reaction:
0 (static): S1, +18.9; Cs8Sr2Mn2HgPb3Br24 → 2 CsMnBr3 + 3 CsPbBr3 + Cs2HgBr4 + CsSr2Br5
100: F3, +18.1; Cs8Sr2Mn2HgPb3Br24 → 3 CsPbBr3 + CsSr2Br5 + Cs2HgBr4 + 2 CsMnBr3
200: F3, +16.8; Cs8Sr2Mn2HgPb3Br24 → 3 CsPbBr3 + CsSr2Br5 + Cs2HgBr4 + 2 CsMnBr3
300: F2, +14.1; Cs8Sr2Mn2HgPb3Br24 → CsSr2Br5 + Cs2HgBr4 + 2 CsMnBr3 + 3 CsPbBr3
450: F2, +10.5; Cs8Sr2Mn2HgPb3Br24 → CsSr2Br5 + 2 CsMnBr3 + CsHgBr3 + Cs4Pb3Br10
600: F2, +10.2; Cs8Sr2Mn2HgPb3Br24 → 2 CsMnBr3 + 2 CsSrBr3 + Cs4Pb3Br10 + HgBr2 (gas)
750: F2, +11.2; Cs8Sr2Mn2HgPb3Br24 → 2 CsMnBr3 + 2 CsSrBr3 + Cs4Pb3Br10 + HgBr2 (gas)
900: F2, +12.1; Cs8Sr2Mn2HgPb3Br24 → 2 CsMnBr3 + 2 CsSrBr3 + Cs4Pb3Br10 + HgBr2 (gas)

In this potential, at 100, 200 and 300 K Cs8Sr2Mn2HgPb3Br24 is unstable, and would split into Cs2HgBr4, CsMnBr3, CsPbBr3 and CsSr2Br5; at 450 K it is unstable, and would split into Cs4Pb3Br10, CsHgBr3, CsMnBr3 and CsSr2Br5; at 600, 750 and 900 K it is unstable, and would split into Cs4Pb3Br10, CsMnBr3, CsSrBr3 and HgBr2 gas. The products are the lowest mixture of the competing phases at each temperature, as ordered harmonic solids or ideal gases at 1 bar. There are no liquids, so a temperature at which a gas appears is rough. They form no solid solutions, which flatters a hot crystal. Nothing here says how fast it would split. Among the products at 0 K, Cs2HgBr4 and CsSr2Br5 came from a known structure with an element swapped. At 300 K, the form of CsPbBr3 that is used had over 1% of imaginary modes in a small supercell, so the products' free energy is rough.

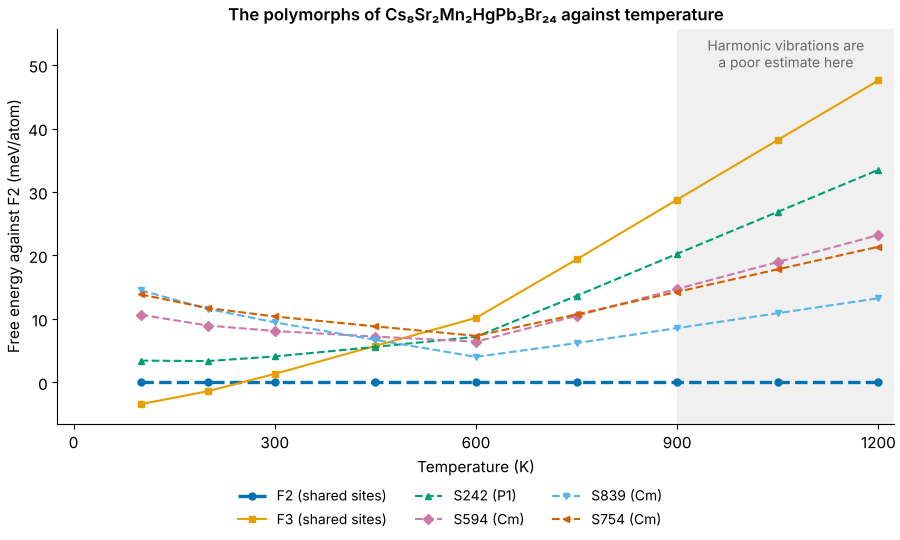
The free energies of the 6 polymorphs that come nearest to the lowest at some temperature up to 900 K, each with harmonic vibrations and any orderings of its own. The lowest is F3 from 100 to 200 K and F2 from 300 to 900 K. The next is F3 at 300 K, 1.3 meV/atom higher, and S839 at 900 K, 8.6 meV/atom higher. Dashed lines are rough: F2, S242, S594, S839 and S754 owe much to soft modes, where the harmonic estimate is poor.

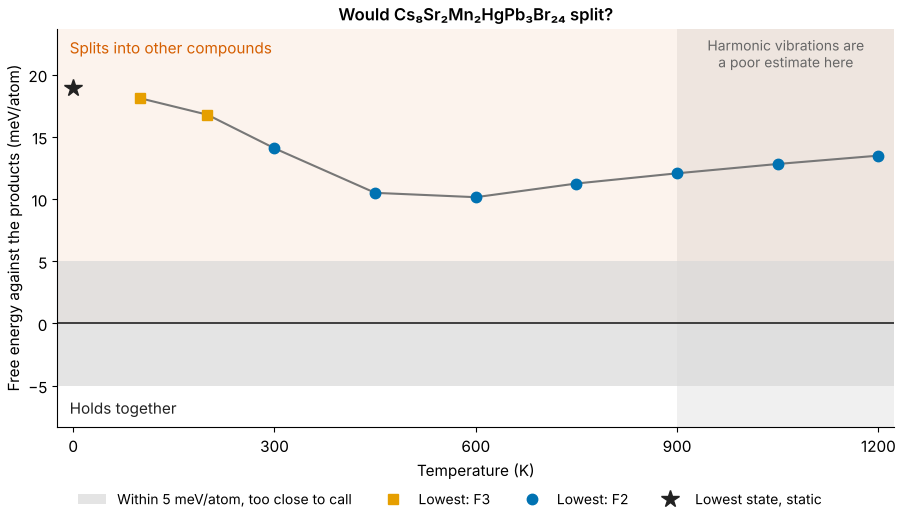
The free energy of the lowest polymorph against the lowest products at each temperature, in the learned potential with harmonic vibrations on both sides. It lies at +14.1 meV/atom at 300 K and +12.1 at 900 K. F2 owes much to soft modes, where the harmonic estimate is poor. The products are Cs2HgBr4, CsMnBr3, CsPbBr3 and CsSr2Br5 at 300 K, and Cs4Pb3Br10, CsMnBr3, CsSrBr3 and HgBr2 gas at 900 K. They form no solid solutions, and nothing is allowed to melt.
